# Thermal expansion and heat capacity: Li18ScAlCrGa2FeP12, polymorph F1

The nominal charges in Li18ScAlCrGa2FeP12 are Li +1, Sc +3, Al +3, Cr +3, Ga +3, Fe +3 and P -3.

The phonons here are calculated in the learned interatomic potential that was used for the structure search.

A harmonic crystal doesn't expand. A real one does because its frequencies change with strain, so that straining it can lower the phonons' free energy at the cost of some elastic energy. Two routes are taken. The first expands to first order about the static structure, which gives every direction. The second finds the least of the free energy over several volumes, which also gives the bulk modulus against temperature, but it keeps the static shape of the cell at each volume. Neither includes the change of frequency that the phonons' own amplitudes bring.

Polymorph F1's values are those of ordering F1-1 (C2, 36 atoms) alone. It stands for 100% of the weight at 300 K, which is its own and that of any other orderings that weren't calculated and are assigned to it. It is periodic, so disorder among the sites isn't included.

## Polymorph F1

The ordering (C2, 36 atoms) was taken from DFT and relaxed again in the learned potential, since phonons need a structure at rest in the forces that are used. Its volume went from 16.380 to 16.336 Å³ per atom, a change of −0.3%, and the furthest that an atom moved within the cell was 0.022 Å. The conventional cell is then a = 12.957, b = 17.524 and c = 5.789 Å, with α = 90.0°, β = 116.5° and γ = 90.0°.

The force constants come from moving each of the 36 atoms of the primitive cell by ±0.02 Å along three axes, in a supercell of 2520 atoms whose shortest repeat is 36.4 Å. On a mesh of 12×6×6 wave vectors, which avoids Γ, the frequencies reach 13.84 THz and average 8.55 THz. The lowest is 0.50 THz, so none is imaginary.

The mesh's modes are spread as follows, per atom of the crystal. Each mode is divided among the elements by their shares of its kinetic energy.

| Frequency (THz) | All | Li | Al | P | Sc | Cr | Fe | Ga |
| --- | --- | --- | --- | --- | --- | --- | --- | --- |
| 0.46 to 0.92 | 0.0019 | 0.0003 | 0.0001 | 0.0009 | 0.0001 | 0.0001 | 0.0001 | 0.0003 |
| 0.92 to 1.38 | 0.0041 | 0.0006 | 0.0001 | 0.0019 | 0.0002 | 0.0003 | 0.0003 | 0.0008 |
| 1.38 to 1.85 | 0.0100 | 0.0014 | 0.0003 | 0.0045 | 0.0005 | 0.0006 | 0.0007 | 0.0020 |
| 1.85 to 2.31 | 0.0190 | 0.0024 | 0.0005 | 0.0082 | 0.0010 | 0.0012 | 0.0014 | 0.0043 |
| 2.31 to 2.77 | 0.0391 | 0.0039 | 0.0010 | 0.0159 | 0.0020 | 0.0023 | 0.0030 | 0.0109 |
| 2.77 to 3.23 | 0.0801 | 0.0057 | 0.0014 | 0.0283 | 0.0025 | 0.0035 | 0.0056 | 0.0330 |
| 3.23 to 3.69 | 0.0702 | 0.0039 | 0.0008 | 0.0250 | 0.0030 | 0.0044 | 0.0112 | 0.0220 |
| 3.69 to 4.15 | 0.0859 | 0.0087 | 0.0031 | 0.0379 | 0.0141 | 0.0052 | 0.0038 | 0.0131 |
| 4.15 to 4.61 | 0.0904 | 0.0114 | 0.0051 | 0.0463 | 0.0035 | 0.0054 | 0.0071 | 0.0116 |
| 4.61 to 5.07 | 0.0850 | 0.0127 | 0.0039 | 0.0463 | 0.0021 | 0.0071 | 0.0069 | 0.0059 |
| 5.07 to 5.54 | 0.0703 | 0.0127 | 0.0021 | 0.0457 | 0.0019 | 0.0027 | 0.0025 | 0.0028 |
| 5.54 to 6.00 | 0.1143 | 0.0229 | 0.0025 | 0.0662 | 0.0045 | 0.0042 | 0.0051 | 0.0088 |
| 6.00 to 6.46 | 0.1069 | 0.0315 | 0.0028 | 0.0530 | 0.0036 | 0.0041 | 0.0032 | 0.0087 |
| 6.46 to 6.92 | 0.1187 | 0.0399 | 0.0063 | 0.0561 | 0.0022 | 0.0030 | 0.0038 | 0.0074 |
| 6.92 to 7.38 | 0.1031 | 0.0582 | 0.0025 | 0.0296 | 0.0023 | 0.0013 | 0.0032 | 0.0062 |
| 7.38 to 7.84 | 0.1326 | 0.0691 | 0.0018 | 0.0458 | 0.0017 | 0.0015 | 0.0052 | 0.0074 |
| 7.84 to 8.30 | 0.1596 | 0.0812 | 0.0016 | 0.0619 | 0.0022 | 0.0025 | 0.0054 | 0.0049 |
| 8.30 to 8.77 | 0.1461 | 0.0881 | 0.0013 | 0.0486 | 0.0016 | 0.0026 | 0.0021 | 0.0018 |
| 8.77 to 9.23 | 0.1676 | 0.0977 | 0.0025 | 0.0609 | 0.0012 | 0.0018 | 0.0018 | 0.0017 |
| 9.23 to 9.69 | 0.1537 | 0.1022 | 0.0015 | 0.0428 | 0.0016 | 0.0017 | 0.0024 | 0.0016 |
| 9.69 to 10.15 | 0.1748 | 0.1112 | 0.0015 | 0.0529 | 0.0016 | 0.0035 | 0.0024 | 0.0017 |
| 10.15 to 10.61 | 0.2005 | 0.1349 | 0.0029 | 0.0509 | 0.0029 | 0.0054 | 0.0018 | 0.0016 |
| 10.61 to 11.07 | 0.1782 | 0.1268 | 0.0060 | 0.0370 | 0.0025 | 0.0031 | 0.0016 | 0.0013 |
| 11.07 to 11.53 | 0.1628 | 0.1134 | 0.0071 | 0.0347 | 0.0025 | 0.0023 | 0.0014 | 0.0014 |
| 11.53 to 12.00 | 0.1519 | 0.1128 | 0.0027 | 0.0286 | 0.0032 | 0.0029 | 0.0006 | 0.0011 |
| 12.00 to 12.46 | 0.1466 | 0.1004 | 0.0025 | 0.0291 | 0.0065 | 0.0066 | 0.0004 | 0.0011 |
| 12.46 to 12.92 | 0.1069 | 0.0667 | 0.0048 | 0.0213 | 0.0088 | 0.0034 | 0.0002 | 0.0017 |
| 12.92 to 13.38 | 0.0787 | 0.0502 | 0.0111 | 0.0128 | 0.0028 | 0.0006 | 0.0000 | 0.0013 |
| 13.38 to 13.84 | 0.0409 | 0.0293 | 0.0037 | 0.0067 | 0.0008 | 0.0001 | 0.0000 | 0.0004 |

### Heat capacity and entropy

With x = hν/kT, a mode adds k·x²eˣ/(eˣ − 1)² to the heat capacity, k[x/(eˣ − 1) − ln(1 − e⁻ˣ)] to the entropy, and hν/2 + kT ln(1 − e⁻ˣ) to the free energy. These are averaged over the mesh, and given per atom. The mean square frequency is 81.82 THz², which corresponds to a Debye temperature of (h/k)·√(5⟨ν²⟩/3) = 560 K.

| T (K) | Free energy (meV) | Energy (meV) | Entropy (k) | Cv (k) | Cv (J/(g K)) |
| --- | --- | --- | --- | --- | --- |
| 0 | 53.03 | 53.03 | 0.0000 | 0.0000 | 0.0000 |
| 30 | 53.01 | 53.07 | 0.0213 | 0.0696 | 0.0255 |
| 40 | 52.98 | 53.16 | 0.0521 | 0.1529 | 0.0561 |
| 50 | 52.92 | 53.34 | 0.0975 | 0.2620 | 0.0961 |
| 75 | 52.54 | 54.27 | 0.2676 | 0.6160 | 0.2260 |
| 100 | 51.72 | 56.03 | 0.4992 | 1.0131 | 0.3717 |
| 125 | 50.37 | 58.61 | 0.7656 | 1.3784 | 0.5057 |
| 150 | 48.42 | 61.92 | 1.0447 | 1.6818 | 0.6170 |
| 200 | 42.72 | 70.17 | 1.5924 | 2.1115 | 0.7747 |
| 250 | 34.76 | 79.88 | 2.0942 | 2.3753 | 0.8715 |
| 300 | 24.75 | 90.50 | 2.5431 | 2.5419 | 0.9326 |
| 350 | 12.92 | 101.70 | 2.9438 | 2.6518 | 0.9729 |
| 400 | −0.56 | 113.30 | 3.3031 | 2.7273 | 1.0006 |
| 450 | −15.50 | 125.17 | 3.6276 | 2.7811 | 1.0204 |
| 500 | −31.77 | 137.25 | 3.9228 | 2.8207 | 1.0349 |
| 600 | −67.88 | 161.80 | 4.4421 | 2.8736 | 1.0543 |
| 700 | −108.12 | 186.71 | 4.8877 | 2.9063 | 1.0663 |
| 800 | −151.95 | 211.86 | 5.2773 | 2.9278 | 1.0742 |
| 900 | −198.95 | 237.16 | 5.6231 | 2.9427 | 1.0797 |
| 1000 | −248.77 | 262.56 | 5.9337 | 2.9535 | 1.0836 |

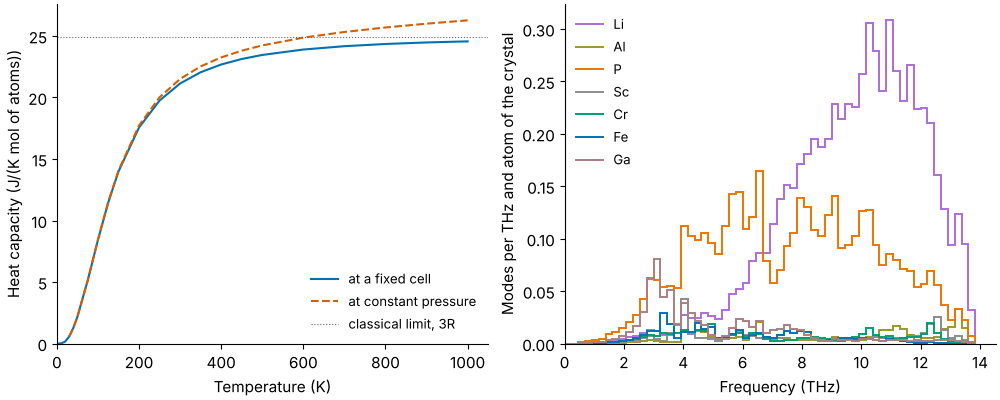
The lattice's heat capacity in F1 (left), and the density of the phonons from which it comes, divided among the elements by their shares of each mode's kinetic energy (right).

### Stiffness

The cell was strained by ±0.6% in each of the six Voigt directions, with shears as engineering strains, and its atoms were relaxed each time. x, y and z are the Cartesian axes in which the conventional cell's unit vectors are a = (1.000, 0.000, 0.000), b = (0.000, 1.000, 0.000), c = (−0.446, 0.000, 0.895). Stresses are in GPa, and positive in tension.

| Strain | xx | yy | zz | yz | xz | xy | Energy (meV/atom) | Largest shift (Å) |
| --- | --- | --- | --- | --- | --- | --- | --- | --- |
| +xx | 0.573 | 0.128 | 0.146 | 0.000 | −0.005 | 0.000 | 0.176 | 0.006 |
| −xx | −0.589 | −0.137 | −0.152 | 0.000 | 0.006 | 0.000 | 0.179 | 0.006 |
| +yy | 0.129 | 0.579 | 0.122 | 0.000 | 0.005 | 0.000 | 0.178 | 0.003 |
| −yy | −0.136 | −0.593 | −0.129 | 0.000 | −0.005 | 0.000 | 0.181 | 0.003 |
| +zz | 0.146 | 0.122 | 0.661 | 0.000 | −0.048 | 0.000 | 0.203 | 0.005 |
| −zz | −0.152 | −0.130 | −0.678 | 0.000 | 0.047 | 0.000 | 0.206 | 0.005 |
| +yz | −0.001 | −0.001 | −0.002 | 0.230 | 0.000 | −0.002 | 0.070 | 0.005 |
| −yz | −0.001 | −0.001 | −0.002 | −0.230 | 0.000 | 0.002 | 0.070 | 0.005 |
| +xz | −0.006 | 0.005 | −0.047 | 0.000 | 0.249 | 0.000 | 0.076 | 0.004 |
| −xz | 0.005 | −0.006 | 0.047 | 0.000 | −0.250 | 0.000 | 0.076 | 0.004 |
| +xy | −0.002 | −0.001 | −0.001 | −0.002 | 0.000 | 0.228 | 0.070 | 0.004 |
| −xy | −0.002 | −0.001 | −0.001 | 0.002 | 0.000 | −0.228 | 0.070 | 0.004 |

Each column of the stiffness is the difference between two such stresses over 0.012. So C₁₁ = (0.573 − (−0.589))/0.012 = 96.8 GPa. Making the matrix symmetric and giving it the relaxed structure's symmetry changes no entry by more than 0.1 GPa.

| C (GPa) | xx | yy | zz | yz | xz | xy |
| --- | --- | --- | --- | --- | --- | --- |
| xx | 96.8 | 22.1 | 24.9 | 0.0 | −0.9 | 0.0 |
| yy | 22.1 | 97.6 | 20.9 | 0.0 | 0.9 | 0.0 |
| zz | 24.9 | 20.9 | 111.6 | 0.0 | −7.8 | 0.0 |
| yz | 0.0 | 0.0 | 0.0 | 38.3 | 0.0 | −0.3 |
| xz | −0.9 | 0.9 | −7.8 | 0.0 | 41.6 | 0.0 |
| xy | 0.0 | 0.0 | 0.0 | −0.3 | 0.0 | 38.1 |

Its least eigenvalue is 37.8 GPa, so it resists every strain. Its inverse is the compliance S, and one over the sum of S's upper left nine entries is the static bulk modulus under even pressure, 48.8 GPa.

### Grüneisen parameters

The force constants were calculated again in each of the twelve strained cells. A mode with eigenvector e and angular frequency ω then has γᵢ = −⟨e|∂D/∂εᵢ|e⟩/(2ω²) = −∂ln ω/∂εᵢ, where D is the dynamical matrix, and its volume parameter is the mean of γ along x, y and z. The optical modes at Γ are these. Each tensor is given the relaxed structure's symmetry, since a supercell can have less. Modes within 0.005 THz share their mean. No separate long-range electric term is added to the phonons, so the splitting of longitudinal from transverse optical modes is missing at Γ and rough near it.

| Mode | THz | Mostly | γ xx | γ yy | γ zz | γ volume |
| --- | --- | --- | --- | --- | --- | --- |
| 4 | 2.90 | P 37% | 0.90 | 1.31 | 1.27 | 1.16 |
| 5 | 2.92 | Ga 43% | 1.37 | 1.21 | 0.93 | 1.17 |
| 6 | 3.24 | Ga 62% | 0.67 | 0.59 | 0.60 | 0.62 |
| 7 | 3.29 | Ga 59% | 0.32 | 1.51 | 0.28 | 0.70 |
| 8 | 3.32 | P 35% | 1.28 | 0.72 | 0.79 | 0.93 |
| 9 | 3.37 | P 35% | 0.43 | 1.48 | 0.60 | 0.84 |
| 10 | 4.11 | P 73% | 0.28 | 0.36 | 0.66 | 0.43 |
| 11 | 4.14 | Sc 38% | 0.77 | 0.42 | −0.12 | 0.36 |
| 12 | 4.16 | Sc 35% | 0.35 | 1.38 | −0.15 | 0.53 |
| 13 | 4.34 | P 70% | 0.41 | 0.27 | 0.44 | 0.37 |
| 14 | 4.59 | P 42% | 0.20 | 1.55 | 0.08 | 0.61 |
| 15 | 4.64 | P 44% | 1.10 | 0.32 | 0.37 | 0.60 |
| 16 | 4.86 | P 38% | 0.32 | 1.45 | 0.43 | 0.74 |
| 17 | 4.91 | P 33% | 0.80 | 0.16 | 0.51 | 0.49 |
| 18 | 5.54 | P 85% | 0.35 | −0.02 | 0.51 | 0.28 |
| 19 | 5.65 | P 60% | 0.39 | 1.16 | 0.70 | 0.75 |
| 20 | 5.84 | P 54% | 0.75 | 0.16 | 1.07 | 0.66 |
| 21 | 5.98 | P 56% | 1.11 | 1.45 | 0.87 | 1.14 |
| 22 | 6.00 | P 42% | 1.17 | 0.67 | 1.31 | 1.05 |
| 23 | 6.03 | Li 32% | 1.48 | 1.42 | 2.05 | 1.65 |
| 24 | 6.11 | P 66% | 1.12 | 0.30 | 1.17 | 0.86 |
| 25 | 6.12 | P 74% | 0.71 | 0.99 | 0.75 | 0.82 |
| 26 | 6.33 | P 52% | 1.22 | 1.44 | 0.89 | 1.18 |
| 27 | 6.35 | P 52% | 0.98 | 1.51 | 1.30 | 1.26 |
| 28 | 6.41 | Li 42% | 1.59 | 1.54 | 1.58 | 1.57 |
| 29 | 6.41 | P 54% | 1.59 | 1.54 | 1.58 | 1.57 |
| 30 | 6.42 | Li 64% | 1.59 | 1.54 | 1.58 | 1.57 |
| 31 | 6.46 | P 58% | 0.99 | 0.59 | 1.37 | 0.98 |
| 32 | 6.58 | P 53% | 0.42 | 1.68 | 0.85 | 0.98 |
| 33 | 6.68 | Li 44% | 1.17 | 1.16 | 1.47 | 1.27 |
| 34 | 6.79 | Li 68% | 2.12 | 1.82 | 1.73 | 1.89 |
| 35 | 6.81 | P 66% | 1.12 | 0.78 | 1.22 | 1.04 |
| 36 | 6.89 | Li 48% | 1.77 | 1.41 | 1.53 | 1.57 |
| 37 | 7.02 | Li 49% | 1.31 | 1.33 | 1.75 | 1.46 |
| 38 | 7.13 | Li 56% | 1.44 | 1.45 | 1.77 | 1.55 |
| 39 | 7.43 | Li 64% | 1.04 | 1.60 | 1.68 | 1.44 |
| 40 | 7.49 | P 45% | 1.26 | 1.23 | 1.29 | 1.26 |
| 41 | 7.53 | Li 68% | 1.47 | 1.36 | 1.64 | 1.49 |
| 42 | 7.58 | Li 68% | 1.40 | 2.07 | 1.29 | 1.59 |
| 43 | 7.62 | Li 72% | 1.76 | 1.54 | 1.46 | 1.59 |
| 44 | 7.77 | Li 61% | 1.39 | 1.93 | 1.36 | 1.56 |
| 45 | 7.90 | Li 46% | 1.22 | 1.25 | 1.14 | 1.21 |
| 46 | 8.00 | P 68% | 1.12 | 0.62 | 0.52 | 0.75 |
| 47 | 8.08 | Li 68% | 1.59 | 1.74 | 1.56 | 1.63 |
| 48 | 8.21 | Li 54% | 1.51 | 1.55 | 1.37 | 1.48 |
| 49 | 8.40 | P 66% | 1.49 | 1.23 | 0.92 | 1.21 |
| 50 | 8.47 | Li 67% | 1.57 | 1.43 | 1.45 | 1.48 |
| 51 | 8.54 | Li 84% | 1.62 | 1.54 | 1.35 | 1.50 |
| 52 | 8.78 | Li 64% | 1.27 | 1.23 | 1.43 | 1.31 |
| 53 | 8.86 | P 62% | 1.33 | 1.39 | 1.42 | 1.38 |
| 54 | 8.87 | Li 76% | 1.33 | 1.39 | 1.42 | 1.38 |
| 55 | 8.96 | P 67% | 1.15 | 1.17 | 0.78 | 1.03 |
| 56 | 9.06 | Li 55% | 1.61 | 1.43 | 1.41 | 1.48 |
| 57 | 9.11 | Li 60% | 1.65 | 1.42 | 1.25 | 1.44 |
| 58 | 9.15 | P 67% | 0.63 | 0.83 | 0.84 | 0.77 |
| 59 | 9.19 | P 62% | 1.35 | 0.97 | 1.19 | 1.17 |
| 60 | 9.24 | Li 72% | 1.24 | 1.75 | 1.00 | 1.33 |
| 61 | 9.37 | Li 64% | 1.50 | 1.59 | 1.41 | 1.50 |
| 62 | 9.55 | Li 59% | 1.36 | 1.63 | 1.58 | 1.52 |
| 63 | 9.58 | Li 48% | 1.56 | 0.88 | 1.11 | 1.19 |
| 64 | 9.65 | Li 49% | 1.27 | 1.49 | 1.39 | 1.38 |
| 65 | 9.76 | Li 84% | 2.02 | 1.13 | 1.39 | 1.51 |
| 66 | 9.86 | Li 85% | 2.44 | 0.96 | 1.22 | 1.54 |
| 67 | 9.97 | P 67% | 0.96 | 0.62 | 1.00 | 0.86 |
| 68 | 10.06 | Li 54% | 1.62 | 1.66 | 1.68 | 1.65 |
| 69 | 10.07 | Li 61% | 1.23 | 1.52 | 1.84 | 1.53 |
| 70 | 10.12 | Li 62% | 1.12 | 1.57 | 1.50 | 1.40 |
| 71 | 10.17 | Li 61% | 1.81 | 1.69 | 1.13 | 1.54 |
| 72 | 10.26 | Li 69% | 1.67 | 1.64 | 1.97 | 1.76 |
| 73 | 10.32 | Li 68% | 1.81 | 1.54 | 1.69 | 1.68 |
| 74 | 10.44 | Li 42% | 1.50 | 1.07 | 1.56 | 1.38 |
| 75 | 10.46 | Li 85% | 1.35 | 2.40 | 0.97 | 1.57 |
| 76 | 10.59 | Li 85% | 1.30 | 0.98 | 2.10 | 1.46 |
| 77 | 10.68 | Li 66% | 1.05 | 1.33 | 1.30 | 1.23 |
| 78 | 10.72 | Li 63% | 1.48 | 1.36 | 1.62 | 1.49 |
| 79 | 10.75 | Li 45% | 1.29 | 1.39 | 1.33 | 1.34 |
| 80 | 10.91 | Li 74% | 1.56 | 1.11 | 1.44 | 1.37 |
| 81 | 10.95 | Li 68% | 0.83 | 2.01 | 1.09 | 1.31 |
| 82 | 11.04 | Li 70% | 1.51 | 1.35 | 1.35 | 1.40 |
| 83 | 11.16 | Li 60% | 1.33 | 1.09 | 1.67 | 1.36 |
| 84 | 11.18 | Li 80% | 1.01 | 2.47 | 1.02 | 1.50 |
| 85 | 11.19 | Li 72% | 1.95 | 1.15 | 1.45 | 1.52 |
| 86 | 11.33 | Li 78% | 1.23 | 2.23 | 1.18 | 1.55 |
| 87 | 11.46 | Li 62% | 1.51 | 0.97 | 1.75 | 1.41 |
| 88 | 11.55 | Li 70% | 1.35 | 1.34 | 1.70 | 1.47 |
| 89 | 11.59 | Li 79% | 0.98 | 2.28 | 1.13 | 1.46 |
| 90 | 11.64 | Li 62% | 1.49 | 1.05 | 1.30 | 1.28 |
| 91 | 11.66 | Li 77% | 1.13 | 1.39 | 1.47 | 1.33 |
| 92 | 11.75 | Li 86% | 1.70 | 0.90 | 1.42 | 1.34 |
| 93 | 11.99 | Li 83% | 0.92 | 2.02 | 1.17 | 1.37 |
| 94 | 12.11 | Li 82% | 1.02 | 0.96 | 1.85 | 1.28 |
| 95 | 12.22 | Li 91% | 1.10 | 1.15 | 1.72 | 1.32 |
| 96 | 12.26 | Li 68% | 0.80 | 0.97 | 1.05 | 0.94 |
| 97 | 12.33 | Li 53% | 1.65 | 1.01 | 1.45 | 1.37 |
| 98 | 12.39 | Li 62% | 0.96 | 1.03 | 1.22 | 1.07 |
| 99 | 12.44 | Li 67% | 1.27 | 0.66 | 1.19 | 1.04 |
| 100 | 12.50 | Li 90% | 1.58 | 0.79 | 1.38 | 1.25 |
| 101 | 12.59 | Li 63% | 0.93 | 0.57 | 1.29 | 0.93 |
| 102 | 12.70 | Li 57% | 1.10 | 0.79 | 1.15 | 1.01 |
| 103 | 12.79 | Li 71% | 1.03 | 1.06 | 1.21 | 1.10 |
| 104 | 13.03 | Li 50% | 0.78 | 0.47 | 1.17 | 0.81 |
| 105 | 13.12 | Li 68% | 0.62 | 1.89 | 0.77 | 1.10 |
| 106 | 13.54 | Li 74% | 0.78 | 1.41 | 0.83 | 1.01 |
| 107 | 13.55 | Li 72% | 1.14 | 0.74 | 0.84 | 0.90 |
| 108 | 13.85 | Li 76% | 0.76 | 1.51 | 0.75 | 1.01 |

Over the whole mesh, with the branches numbered by frequency at each wave vector:

| Branch | Range (THz) | Mean γ | Its standard deviation | Heat capacity at 300 K (k) | Mostly |
| --- | --- | --- | --- | --- | --- |
| 1 | 0.50 to 2.99 | 0.71 | 0.20 | 0.989 | P 40% |
| 2 | 0.53 to 3.03 | 0.61 | 0.19 | 0.988 | P 40% |
| 3 | 0.82 to 3.17 | 0.70 | 0.34 | 0.985 | P 38% |
| 4 | 2.10 to 3.20 | 0.62 | 0.23 | 0.983 | Ga 40% |
| 5 | 2.34 to 3.47 | 0.67 | 0.25 | 0.980 | P 39% |
| 6 | 2.39 to 3.48 | 0.70 | 0.22 | 0.979 | P 38% |
| 7 | 2.69 to 3.73 | 0.72 | 0.32 | 0.976 | P 40% |
| 8 | 3.06 to 3.84 | 0.75 | 0.30 | 0.973 | P 37% |
| 9 | 3.42 to 3.98 | 0.75 | 0.17 | 0.971 | P 36% |
| 10 | 3.85 to 4.14 | 0.45 | 0.09 | 0.967 | P 42% |
| 11 | 3.96 to 4.19 | 0.46 | 0.08 | 0.965 | P 42% |
| 12 | 4.08 to 4.35 | 0.45 | 0.10 | 0.963 | P 56% |
| 13 | 4.16 to 4.52 | 0.52 | 0.09 | 0.961 | P 51% |
| 14 | 4.24 to 4.67 | 0.59 | 0.09 | 0.958 | P 48% |
| 15 | 4.41 to 4.79 | 0.60 | 0.10 | 0.956 | P 50% |
| 16 | 4.55 to 4.94 | 0.56 | 0.10 | 0.953 | P 54% |
| 17 | 4.67 to 5.04 | 0.61 | 0.10 | 0.951 | P 55% |
| 18 | 4.86 to 5.52 | 0.50 | 0.11 | 0.946 | P 67% |
| 19 | 5.04 to 5.66 | 0.58 | 0.07 | 0.942 | P 67% |
| 20 | 5.19 to 5.83 | 0.64 | 0.08 | 0.938 | P 64% |
| 21 | 5.24 to 5.93 | 0.71 | 0.10 | 0.936 | P 60% |
| 22 | 5.33 to 5.99 | 0.76 | 0.12 | 0.933 | P 57% |
| 23 | 5.52 to 6.06 | 0.79 | 0.15 | 0.931 | P 57% |
| 24 | 5.55 to 6.09 | 0.81 | 0.17 | 0.929 | P 54% |
| 25 | 5.82 to 6.20 | 0.88 | 0.23 | 0.926 | P 50% |
| 26 | 5.94 to 6.31 | 0.93 | 0.28 | 0.923 | P 51% |
| 27 | 6.18 to 6.42 | 0.91 | 0.25 | 0.919 | P 53% |
| 28 | 6.31 to 6.53 | 1.00 | 0.41 | 0.917 | P 50% |
| 29 | 6.41 to 6.64 | 0.92 | 0.36 | 0.914 | P 50% |
| 30 | 6.45 to 6.71 | 0.89 | 0.28 | 0.912 | P 52% |
| 31 | 6.52 to 7.12 | 1.24 | 0.20 | 0.908 | P 42% |
| 32 | 6.59 to 7.25 | 1.27 | 0.19 | 0.904 | Li 42% |
| 33 | 6.69 to 7.50 | 1.35 | 0.14 | 0.901 | Li 45% |
| 34 | 6.71 to 7.60 | 1.46 | 0.23 | 0.898 | Li 53% |
| 35 | 6.79 to 7.63 | 1.53 | 0.24 | 0.895 | Li 55% |
| 36 | 6.92 to 7.70 | 1.56 | 0.21 | 0.893 | Li 55% |
| 37 | 7.02 to 7.78 | 1.50 | 0.21 | 0.891 | Li 52% |
| 38 | 7.12 to 7.81 | 1.56 | 0.25 | 0.889 | Li 54% |
| 39 | 7.22 to 7.90 | 1.51 | 0.21 | 0.886 | Li 55% |
| 40 | 7.33 to 8.01 | 1.50 | 0.18 | 0.883 | Li 53% |
| 41 | 7.47 to 8.11 | 1.52 | 0.14 | 0.880 | Li 57% |
| 42 | 7.55 to 8.16 | 1.44 | 0.15 | 0.877 | Li 52% |
| 43 | 7.65 to 8.19 | 1.42 | 0.15 | 0.875 | Li 52% |
| 44 | 7.79 to 8.29 | 1.38 | 0.13 | 0.872 | Li 52% |
| 45 | 7.88 to 8.41 | 1.35 | 0.19 | 0.870 | Li 51% |
| 46 | 7.96 to 8.45 | 1.39 | 0.20 | 0.867 | Li 54% |
| 47 | 8.08 to 8.54 | 1.39 | 0.15 | 0.865 | Li 55% |
| 48 | 8.20 to 8.60 | 1.41 | 0.14 | 0.863 | Li 58% |
| 49 | 8.28 to 8.64 | 1.40 | 0.10 | 0.861 | Li 59% |
| 50 | 8.38 to 8.74 | 1.40 | 0.12 | 0.858 | Li 61% |
| 51 | 8.51 to 8.83 | 1.40 | 0.14 | 0.855 | Li 63% |
| 52 | 8.60 to 8.86 | 1.34 | 0.12 | 0.852 | Li 59% |
| 53 | 8.66 to 8.98 | 1.34 | 0.14 | 0.849 | Li 59% |
| 54 | 8.77 to 9.06 | 1.36 | 0.16 | 0.847 | Li 61% |
| 55 | 8.84 to 9.10 | 1.33 | 0.13 | 0.844 | Li 57% |
| 56 | 8.96 to 9.17 | 1.37 | 0.13 | 0.842 | Li 58% |
| 57 | 9.04 to 9.24 | 1.37 | 0.14 | 0.840 | Li 57% |
| 58 | 9.09 to 9.31 | 1.41 | 0.13 | 0.837 | Li 61% |
| 59 | 9.18 to 9.43 | 1.41 | 0.14 | 0.835 | Li 63% |
| 60 | 9.25 to 9.52 | 1.45 | 0.16 | 0.832 | Li 66% |
| 61 | 9.34 to 9.60 | 1.47 | 0.12 | 0.829 | Li 67% |
| 62 | 9.43 to 9.70 | 1.45 | 0.11 | 0.826 | Li 66% |
| 63 | 9.50 to 9.77 | 1.41 | 0.11 | 0.824 | Li 67% |
| 64 | 9.57 to 9.82 | 1.44 | 0.10 | 0.822 | Li 65% |
| 65 | 9.68 to 9.87 | 1.45 | 0.10 | 0.819 | Li 66% |
| 66 | 9.79 to 9.94 | 1.39 | 0.11 | 0.816 | Li 62% |
| 67 | 9.87 to 10.01 | 1.47 | 0.09 | 0.814 | Li 66% |
| 68 | 9.96 to 10.09 | 1.49 | 0.07 | 0.811 | Li 63% |
| 69 | 10.01 to 10.14 | 1.46 | 0.07 | 0.809 | Li 59% |
| 70 | 10.07 to 10.20 | 1.46 | 0.08 | 0.807 | Li 63% |
| 71 | 10.14 to 10.26 | 1.47 | 0.07 | 0.805 | Li 67% |
| 72 | 10.20 to 10.33 | 1.46 | 0.07 | 0.803 | Li 67% |
| 73 | 10.26 to 10.38 | 1.42 | 0.08 | 0.801 | Li 64% |
| 74 | 10.31 to 10.45 | 1.41 | 0.06 | 0.799 | Li 66% |
| 75 | 10.33 to 10.56 | 1.42 | 0.08 | 0.797 | Li 68% |
| 76 | 10.39 to 10.62 | 1.44 | 0.09 | 0.794 | Li 70% |
| 77 | 10.50 to 10.68 | 1.41 | 0.08 | 0.792 | Li 72% |
| 78 | 10.58 to 10.78 | 1.37 | 0.05 | 0.789 | Li 68% |
| 79 | 10.62 to 10.89 | 1.38 | 0.07 | 0.785 | Li 70% |
| 80 | 10.71 to 10.94 | 1.37 | 0.07 | 0.783 | Li 71% |
| 81 | 10.77 to 11.02 | 1.40 | 0.09 | 0.781 | Li 73% |
| 82 | 10.81 to 11.06 | 1.42 | 0.08 | 0.779 | Li 74% |
| 83 | 10.89 to 11.16 | 1.40 | 0.07 | 0.777 | Li 72% |
| 84 | 10.95 to 11.18 | 1.41 | 0.08 | 0.774 | Li 73% |
| 85 | 11.00 to 11.31 | 1.40 | 0.04 | 0.772 | Li 68% |
| 86 | 11.08 to 11.38 | 1.42 | 0.07 | 0.769 | Li 70% |
| 87 | 11.17 to 11.46 | 1.35 | 0.08 | 0.766 | Li 69% |
| 88 | 11.25 to 11.62 | 1.38 | 0.07 | 0.763 | Li 72% |
| 89 | 11.31 to 11.66 | 1.32 | 0.07 | 0.760 | Li 71% |
| 90 | 11.35 to 11.72 | 1.32 | 0.05 | 0.758 | Li 71% |
| 91 | 11.41 to 11.81 | 1.31 | 0.06 | 0.755 | Li 75% |
| 92 | 11.47 to 11.96 | 1.30 | 0.06 | 0.752 | Li 76% |
| 93 | 11.56 to 12.07 | 1.25 | 0.09 | 0.748 | Li 72% |
| 94 | 11.64 to 12.11 | 1.30 | 0.07 | 0.746 | Li 75% |
| 95 | 11.73 to 12.22 | 1.28 | 0.07 | 0.743 | Li 75% |
| 96 | 11.82 to 12.30 | 1.27 | 0.06 | 0.740 | Li 72% |
| 97 | 11.91 to 12.34 | 1.23 | 0.08 | 0.737 | Li 69% |
| 98 | 12.06 to 12.39 | 1.21 | 0.10 | 0.733 | Li 69% |
| 99 | 12.15 to 12.45 | 1.16 | 0.07 | 0.731 | Li 64% |
| 100 | 12.24 to 12.55 | 1.14 | 0.08 | 0.727 | Li 64% |
| 101 | 12.37 to 12.64 | 1.04 | 0.06 | 0.723 | Li 62% |
| 102 | 12.51 to 12.79 | 1.01 | 0.05 | 0.719 | Li 59% |
| 103 | 12.57 to 12.94 | 1.02 | 0.05 | 0.715 | Li 63% |
| 104 | 12.72 to 13.24 | 0.98 | 0.09 | 0.708 | Li 63% |
| 105 | 12.75 to 13.41 | 1.02 | 0.07 | 0.703 | Li 66% |
| 106 | 13.00 to 13.53 | 1.03 | 0.08 | 0.696 | Li 69% |
| 107 | 13.21 to 13.58 | 1.02 | 0.05 | 0.692 | Li 67% |
| 108 | 13.30 to 13.84 | 0.96 | 0.07 | 0.687 | Li 66% |

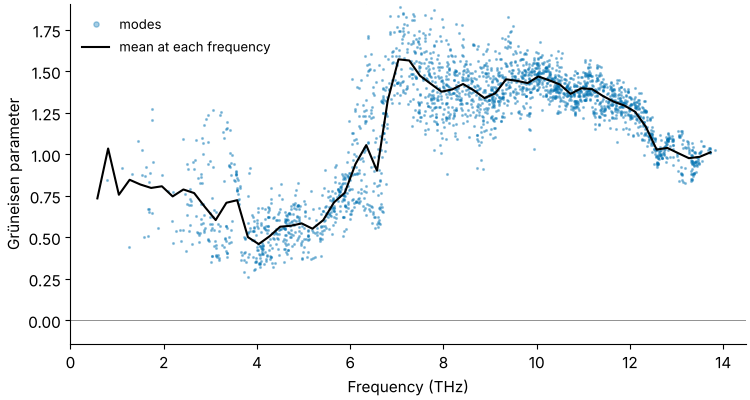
The volume Grüneisen parameters of 2,500 modes of F1 picked at random from the mesh, of which 4 lie outside the plot. A positive one softens as the crystal swells. Modes with a negative one hold 0.0% of the heat capacity at 300 K.

### Expansion to first order

Warming at a fixed cell builds up a thermal pressure, positive in compression, whose slope with temperature is Σ c·γᵢ/V over the modes, where c is a mode's heat capacity. Letting the cell yield turns that into α = S·Σ c·γ/V. At 300 K, Cv = 2.5419 k per atom and V = 16.336 Å³ per atom, so Cv/V = 2.1483 MPa/K.

| Direction | γ, weighted by heat capacity | Thermal pressure's slope (MPa/K) | α (10⁻⁶/K) |
| --- | --- | --- | --- |
| xx | 1.137 | 2.443 | 17.19 |
| yy | 1.158 | 2.488 | 18.32 |
| zz | 1.154 | 2.480 | 15.12 |
| yz | 0.000 | 0.000 | 0.00 |
| xz | −0.009 | −0.018 | 2.39 |
| xy | 0.000 | 0.000 | 0.00 |

The first three add up to a volume coefficient of 50.6×10⁻⁶/K, and the shears are engineering strains. The tensor's principal values are 14.6, 17.7, 18.3×10⁻⁶/K. Zero-point motion alone swells the static cell by 1.32% in volume. The heat capacity at constant pressure adds T·V·α·C·α, which is 0.0444 k per atom at 300 K.

| T (K) | γ = αBV/Cv | α along a (10⁻⁶/K) | along b | along c | α volume | Volume over the static one (%) | Cp (J/(K mol of atoms)) |
| --- | --- | --- | --- | --- | --- | --- | --- |
| 30 | 0.715 | 0.29 | 0.39 | 0.15 | 0.86 | 1.322 | 0.579 |
| 40 | 0.714 | 0.63 | 0.83 | 0.36 | 1.89 | 1.323 | 1.271 |
| 50 | 0.754 | 1.13 | 1.44 | 0.76 | 3.43 | 1.326 | 2.179 |
| 75 | 0.897 | 3.20 | 3.68 | 2.57 | 9.58 | 1.341 | 5.125 |
| 100 | 0.999 | 5.91 | 6.51 | 4.94 | 17.55 | 1.375 | 8.438 |
| 125 | 1.058 | 8.54 | 9.25 | 7.22 | 25.28 | 1.429 | 11.499 |
| 150 | 1.091 | 10.78 | 11.58 | 9.14 | 31.82 | 1.501 | 14.056 |
| 200 | 1.125 | 13.98 | 14.93 | 11.86 | 41.19 | 1.685 | 17.719 |
| 250 | 1.141 | 15.95 | 17.01 | 13.53 | 46.98 | 1.907 | 20.014 |
| 300 | 1.149 | 17.19 | 18.32 | 14.58 | 50.64 | 2.151 | 21.504 |
| 350 | 1.154 | 18.02 | 19.19 | 15.27 | 53.05 | 2.411 | 22.521 |
| 400 | 1.157 | 18.58 | 19.79 | 15.74 | 54.71 | 2.681 | 23.251 |
| 450 | 1.159 | 18.98 | 20.22 | 16.08 | 55.90 | 2.957 | 23.798 |
| 500 | 1.161 | 19.28 | 20.54 | 16.33 | 56.76 | 3.239 | 24.225 |
| 600 | 1.163 | 19.68 | 20.96 | 16.66 | 57.93 | 3.813 | 24.858 |
| 700 | 1.164 | 19.92 | 21.22 | 16.86 | 58.65 | 4.396 | 25.319 |
| 800 | 1.165 | 20.08 | 21.39 | 17.00 | 59.12 | 4.985 | 25.685 |
| 900 | 1.165 | 20.19 | 21.51 | 17.09 | 59.45 | 5.578 | 25.993 |
| 1000 | 1.166 | 20.27 | 21.59 | 17.16 | 59.68 | 6.174 | 26.265 |

Under 30 K the mesh is too coarse for the few modes that count.

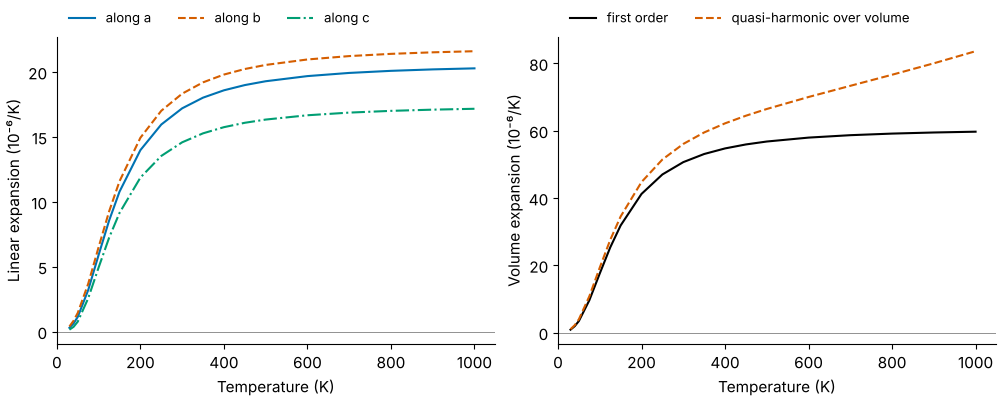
The coefficients of thermal expansion of F1, along the conventional cell's axes to first order (left) and of its volume (right). The quasi-harmonic curve ends where its least free energy leaves the volumes in the fit, or at 1,000 K.

### The quasi-harmonic approximation over volume

At each of these volumes the cell's shape and the atoms were relaxed in the static potential, and the phonons were calculated again. Energies are in meV per atom, the static one being measured from the static minimum.

| Change (%) | Volume (Å³/atom) | Static energy | Static pressure (GPa) | Lowest mode (THz) | Mean (THz) | Phonons' free energy at 0 K | 300 K | 600 K | 900 K | In the fit |
| --- | --- | --- | --- | --- | --- | --- | --- | --- | --- | --- |
| −3.5 | 15.765 | 3.24 | 1.872 | 0.51 | 8.931 | 55.40 | 28.53 | −61.23 | −189.24 | yes |
| −2.0 | 16.010 | 1.03 | 1.028 | 0.51 | 8.764 | 54.37 | 26.91 | −64.07 | −193.39 | yes |
| −1.0 | 16.173 | 0.25 | 0.500 | 0.50 | 8.655 | 53.69 | 25.83 | −65.98 | −196.17 | yes |
| 0.0 | 16.336 | 0.00 | 0.000 | 0.50 | 8.548 | 53.03 | 24.75 | −67.88 | −198.95 | yes |
| 1.0 | 16.500 | 0.24 | −0.475 | 0.49 | 8.443 | 52.38 | 23.69 | −69.77 | −201.71 | yes |
| 2.0 | 16.663 | 0.96 | −0.925 | 0.49 | 8.341 | 51.74 | 22.63 | −71.65 | −204.48 | yes |
| 3.5 | 16.908 | 2.86 | −1.557 | 0.48 | 8.190 | 50.81 | 21.05 | −74.48 | −208.62 | yes |
| 5.0 | 17.153 | 5.70 | −2.140 | 0.47 | 8.045 | 49.91 | 19.49 | −77.29 | −212.75 | yes |
| 7.0 | 17.480 | 10.79 | −2.845 | 0.46 | 7.857 | 48.74 | 17.41 | −81.06 | −218.29 | yes |
| 9.5 | 17.888 | 19.06 | −3.619 | 0.44 | 7.632 | 47.35 | 14.83 | −85.77 | −225.22 | yes |

The static energy is fitted by a third-order Birch–Murnaghan curve, which gives the calculated pressures within 0.01 GPa, and the phonons' free energy by a parabola, which misses it at 300 K by at most 0.008 meV per atom. Their sum F is least at the equilibrium volume. There B = V·∂²F/∂V², α = (∂s/∂V)/B with s the entropy, and Cp = Cv + T·V·B·α².

| T (K) | Volume (Å³/atom) | B (GPa) | α volume (10⁻⁶/K) | The same to first order | Cp (J/(K mol of atoms)) |
| --- | --- | --- | --- | --- | --- |
| 0 | 16.5536 | 47.2 | 0.0 | 0.0 | 0.000 |
| 50 | 16.5547 | 47.2 | 4.0 | 3.4 | 2.238 |
| 75 | 16.5579 | 47.1 | 10.8 | 9.6 | 5.275 |
| 100 | 16.5637 | 46.9 | 19.3 | 17.6 | 8.659 |
| 125 | 16.5738 | 46.7 | 27.5 | 25.3 | 11.756 |
| 150 | 16.5865 | 46.4 | 34.5 | 31.8 | 14.323 |
| 200 | 16.6195 | 45.9 | 44.7 | 41.2 | 17.977 |
| 250 | 16.6598 | 45.3 | 51.4 | 47.0 | 20.259 |
| 300 | 16.7049 | 44.6 | 56.0 | 50.6 | 21.742 |
| 350 | 16.7532 | 44.0 | 59.5 | 53.1 | 22.760 |
| 400 | 16.8042 | 43.3 | 62.2 | 54.7 | 23.499 |
| 450 | 16.8573 | 42.7 | 64.4 | 55.9 | 24.064 |
| 500 | 16.9125 | 42.0 | 66.4 | 56.8 | 24.516 |
| 600 | 17.0283 | 40.6 | 70.0 | 57.9 | 25.219 |
| 700 | 17.1509 | 39.3 | 73.3 | 58.6 | 25.778 |
| 800 | 17.2799 | 37.9 | 76.6 | 59.1 | 26.271 |
| 900 | 17.4159 | 36.4 | 80.0 | 59.4 | 26.739 |
| 1000 | 17.5587 | 35.0 | 83.6 | 59.7 | 27.208 |

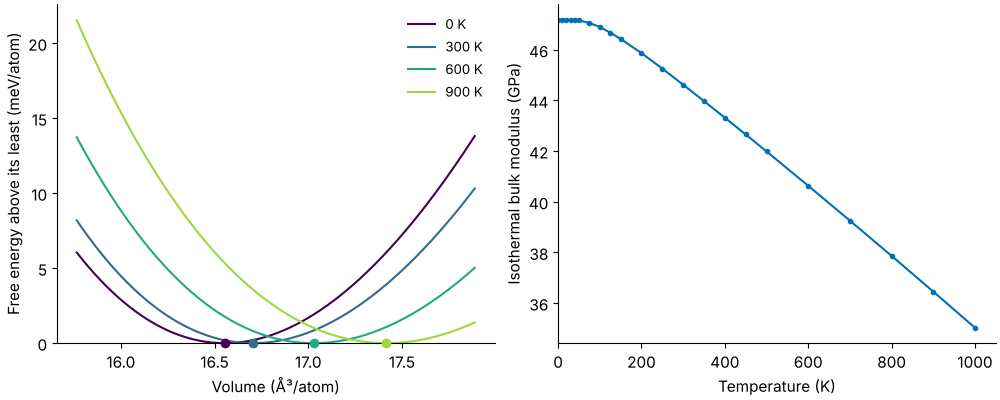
The fitted quasi-harmonic free energy of F1 against volume, each curve measured from its own lowest value, with a dot on each minimum that lies inside the range (left). The bulk modulus is the curvature at the minimum (right).

### Error bars

The first-order calculation was repeated with a supercell of 1008 atoms, a mesh of 8×4×4 and strains of ±1.0%. Its lowest mode is 0.74 THz. At 300 K the two runs give the following.

| Run | α along a (10⁻⁶/K) | along b | along c | α volume | γ = αBV/Cv | Static B (GPa) | Cp (J/(K mol of atoms)) | Entropy (J/(K mol of atoms)) |
| --- | --- | --- | --- | --- | --- | --- | --- | --- |
| Main | 17.19 | 18.32 | 14.58 | 50.64 | 1.15 | 48.75 | 21.50 | 21.14 |
| Repeated | 17.18 | 18.32 | 14.51 | 50.57 | 1.15 | 48.75 | 21.50 | 21.14 |

The fit over volume was repeated without an outer volume.

| Fit | B (GPa) | α volume (10⁻⁶/K) |
| --- | --- | --- |
| All volumes | 44.62 | 56.04 |
| Without the smallest | 44.64 | 56.01 |
| Without the largest | 44.72 | 55.89 |

The potential was tested against r²SCAN+rVV10 (with parallel spins, and U = 2.00 eV on Cr and 2.20 eV on Fe, from the calculation of U) in a cell of 36 atoms of F1, at rest and with every atom moved at random by about 0.06 Å along each axis, one way and then the opposite way. The part of the forces that changes sign is harmonic, and the part that keeps its sign is anharmonic.

| Part | DFT's rms force (eV/Å) | The potential's over DFT's, by least squares | Rms miss |
| --- | --- | --- | --- |
| Harmonic | 0.4937 | 1.01 | 8% |
| Anharmonic | 0.0704 | 0.95 | 14% |

Scaling each set of constants to match DFT gives a further row. The expansion goes as the cubic constants over the square of the harmonic ones, γ as their plain ratio, B as the harmonic ones, and the entropy as −1.5R times their logarithm.

| Value | Source | Arithmetic | Change |
| --- | --- | --- | --- |
| Volume expansion, first order (10⁻⁶/K) | supercell, mesh and strain | 50.57 − 50.64 | −0.07 |
| Volume expansion, first order (10⁻⁶/K) | the two theories | 56.04 − 50.64 | 5.40 |
| Volume expansion, first order (10⁻⁶/K) | the potential against DFT | 50.64 × (1.01²/0.95 − 1) | 3.74 |
| Volume expansion, quasi-harmonic over volume (10⁻⁶/K) | the two theories | 50.64 − 56.04 | −5.40 |
| Volume expansion, quasi-harmonic over volume (10⁻⁶/K) | the fit's range | 55.89 − 56.04 | −0.15 |
| Volume expansion, quasi-harmonic over volume (10⁻⁶/K) | the potential against DFT | 56.04 × (1.01²/0.95 − 1) | 4.14 |
| Grüneisen parameter, αBV/Cv | supercell, mesh and strain | 1.15 − 1.15 | 0.00 |
| Grüneisen parameter, αBV/Cv | the two theories | 5.40 × 0.0227, which is BV/Cv in 10⁶ K | 0.12 |
| Grüneisen parameter, αBV/Cv | the potential against DFT | 1.15 × (1.01/0.95 − 1) | 0.07 |
| Cp (J/(K mol of atoms)) | supercell, mesh and strain | 21.50 − 21.50 | 0.00 |
| Cp (J/(K mol of atoms)) | the expansion's bar | 2 × 6.57/50.64 × 0.37, which is Cp − Cv | 0.10 |
| Vibrational entropy (J/(K mol of atoms)) | supercell, mesh and strain | 21.14 − 21.14 | 0.00 |
| Vibrational entropy (J/(K mol of atoms)) | the potential against DFT | 1.5R × ln 1.01 | 0.12 |
| Static bulk modulus (GPa) | supercell, mesh and strain | 48.75 − 48.75 | 0.00 |
| Static bulk modulus (GPa) | the potential against DFT | 48.75 × (1/1.01 − 1) | −0.48 |
| Bulk modulus, quasi-harmonic over volume (GPa) | the fit's range | 44.72 − 44.62 | 0.10 |
| Bulk modulus, quasi-harmonic over volume (GPa) | the potential against DFT | 44.62 × (1/1.01 − 1) | −0.44 |

A value's bar is the root of the sum of the squares of its changes, and at least one in the last place that is printed.

## The polymorph's values

| At 300 K | Value | Error bar | The bar covers |
| --- | --- | --- | --- |
| Volume expansion, first order (10⁻⁶/K) | 50.6 | ±6.6 | supercell, mesh and strain; the two theories; the potential against DFT |
| Volume expansion, quasi-harmonic over volume (10⁻⁶/K) | 56.0 | ±6.8 | the two theories; the fit's range; the potential against DFT |
| Grüneisen parameter, αBV/Cv | 1.15 | ±0.14 | supercell, mesh and strain; the two theories; the potential against DFT |
| Cp (J/(K mol of atoms)) | 21.50 | ±0.10 | supercell, mesh and strain; the expansion's bar |
| Vibrational entropy (J/(K mol of atoms)) | 21.14 | ±0.12 | supercell, mesh and strain; the potential against DFT |
| Static bulk modulus (GPa) | 48.8 | ±0.5 | supercell, mesh and strain; the potential against DFT |
| Bulk modulus, quasi-harmonic over volume (GPa) | 44.6 | ±0.5 | the fit's range; the potential against DFT |
| Cp (J/(g K)) | 0.949 | ±0.004 | supercell, mesh and strain; the expansion's bar |
| Debye temperature of the hot limit, from the mean square frequency (K) | 560 | not calculated | nothing |

The linear expansion of F1 at 300 K, to first order and in 10⁻⁶/K, is:

| Run | Along a | Along b | Along c | Least principal value | Middle | Greatest |
| --- | --- | --- | --- | --- | --- | --- |
| Main | 17.2 | 18.3 | 14.6 | 14.6 | 17.7 | 18.3 |
| Repeated with other settings | 17.2 | 18.3 | 14.5 | 14.5 | 17.7 | 18.3 |

No bar covers anharmonicity beyond the quasi-harmonic level or the functional's error. The test against DFT enters only as overall ratios of the forces in a fixed cell, and strains nothing, so the potential's error can be far over these bars, most of all in the bulk modulus. The potential has no spins, so magnetic order, its heat capacity and its coupling to the lattice are left out. No separate long-range electric term is added to the phonons, so the splitting of longitudinal from transverse optical modes is missing at Γ and rough near it. Values above room temperature assume that the phase survives.
